# Adsorption of small molecules: Mg5Zn4O2F14, polymorph F1

The nominal charges in Mg5Zn4O2F14 are Mg +2, Zn +2, O -2 and F -1.

## Set-up

The slabs are cut from F1-1, the ordering of polymorph F1 that stands for the most weight at 300 K, 99%. Its indices are those of the surface energies.

The adsorption energy is E = E_both − E_slab − E_molecule, which is negative where the molecule binds. It bears on how the crystal takes to air, and on its use as a sensor or a catalyst.

The face is (100), on its best cut. It is the upper side of the (100) slab, whose other side differs and isn't searched. It is in a slab of 150 atoms whose surface cell is 9.27 by 9.32 Å at 90.0°, with one molecule in it. The sites are searched in PET-MAD, an open machine-learned potential trained on r²SCAN, with the D3 dispersion correction added. In each try the molecule is turned at random, lowered at a random place until it touches, and relaxed together with 30 of the slab's atoms. Those over 4 Å under the top are held. Water is also started split, as OH and H. A molecule counts as split if its own bonds have changed. After each try the molecule is taken away and the face relaxed again. If that lies over 0.05 eV under the clean face, the molecule has also set off a change of the face, and E_slab is the changed face's energy. A try doesn't count if it gains over 6 eV, if it only swaps an H with the slab, or if the molecule or a piece of it ends over 4.5 Å from the slab.

## The search

PET-MAD returned −815.8831 eV for the clean slab, and the following for the molecules alone.

| Molecule | Energy (eV) | Bonds (Å) |
| --- | --- | --- |
| H₂O | −15.3019 | O–H 0.96, O–H 0.96 |
| CO₂ | −24.7570 | C–O 1.16, C–O 1.16 |
| CO | −16.0395 | O–C 1.13 |
| NH₃ | −20.7768 | N–H 1.01, N–H 1.01, N–H 1.01 |

### H₂O

The contacts are the shortest distance from each of the molecule's elements to the slab, and name the molecule's atom first. The height is its mean above the face's outermost atom.

| Started | Ended | Energy (eV) | E_slab (eV) | Adsorption energy (eV) | Its bonds (Å) | Closest contacts (Å) | Height (Å) | Face's largest move (Å) | Counts |
| --- | --- | --- | --- | --- | --- | --- | --- | --- | --- |
| split | whole | −832.3228 | −815.8831 | −1.138 | O–H 0.97, O–H 0.97 | H–F 1.89, O–Zn 2.04 | 0.44 | 0.22 | yes |
| whole | whole | −832.3223 | −815.8831 | −1.137 | O–H 0.97, O–H 0.97 | H–F 1.89, O–Zn 2.04 | 0.44 | 0.22 | yes |
| whole | whole | −832.3216 | −815.8831 | −1.137 | O–H 0.97, O–H 0.97 | H–F 1.91, O–Zn 2.05 | 0.47 | 0.20 | yes |
| split | whole | −832.3215 | −815.8831 | −1.136 | O–H 0.97, O–H 0.97 | H–F 1.88, O–Zn 2.04 | 0.43 | 0.21 | yes |
| split | whole | −832.3215 | −815.8831 | −1.136 | O–H 0.97, O–H 0.97 | H–F 1.90, O–Zn 2.04 | 0.44 | 0.23 | yes |
| whole | whole | −832.1424 | −815.8831 | −0.957 | O–H 0.96, O–H 0.97 | H–F 1.83, O–Zn 2.08 | 0.82 | 0.20 | yes |
| whole | whole | −832.1423 | −815.8831 | −0.957 | O–H 0.96, O–H 0.97 | H–F 1.85, O–Zn 2.08 | 0.83 | 0.18 | yes |
| whole | whole | −832.1418 | −815.8831 | −0.957 | O–H 0.96, O–H 0.97 | H–F 1.85, O–Zn 2.09 | 0.84 | 0.17 | yes |
| whole | whole | −832.1404 | −815.8831 | −0.955 | O–H 0.96, O–H 0.97 | H–F 1.81, O–Zn 2.08 | 0.82 | 0.22 | yes |
| split | whole | −832.1365 | −815.8831 | −0.951 | O–H 0.96, O–H 0.97 | H–F 1.83, O–Zn 2.08 | 0.85 | 0.16 | yes |
| split | whole | −832.1362 | −815.8831 | −0.951 | O–H 0.96, O–H 0.97 | H–F 1.84, O–Zn 2.09 | 0.85 | 0.23 | yes |
| split | split | −831.8570 | −815.8831 | −0.672 | O–H 0.96 | H–F 0.97, O–Zn 1.91 | −0.30 | 2.90 | yes |
| whole | whole | −831.3655 | −815.8831 | −0.180 | O–H 0.96, O–H 0.96 | H–F 1.96, O–F 2.90 | 2.37 | 0.07 | yes |
| split | split | −829.6852 | −815.8831 | 1.500 | O–H 0.96 | H–F 0.96, O–Zn 1.81 | 0.20 | 1.06 | yes |

### CO₂

| Started | Ended | Energy (eV) | E_slab (eV) | Adsorption energy (eV) | Its bonds (Å) | Closest contacts (Å) | Height (Å) | Face's largest move (Å) | Counts |
| --- | --- | --- | --- | --- | --- | --- | --- | --- | --- |
| whole | whole | −841.1866 | −815.8831 | −0.546 | C–O 1.15, C–O 1.17 | O–Zn 2.36, C–F 2.75 | 1.40 | 0.11 | yes |
| whole | whole | −841.1545 | −815.8831 | −0.514 | C–O 1.15, C–O 1.16 | O–Zn 2.33, C–F 2.77 | 1.71 | 0.16 | yes |
| whole | whole | −841.1410 | −815.8831 | −0.501 | C–O 1.15, C–O 1.17 | O–Zn 2.28, C–F 3.09 | 1.80 | 0.12 | yes |
| whole | whole | −841.1134 | −815.8831 | −0.473 | C–O 1.15, C–O 1.17 | O–Zn 2.31, C–Zn 3.07 | 1.96 | 0.10 | yes |
| whole | whole | −841.1132 | −815.8831 | −0.473 | C–O 1.15, C–O 1.17 | O–Zn 2.33, C–F 3.07 | 2.00 | 0.08 | yes |
| whole | whole | −841.1126 | −815.8831 | −0.472 | C–O 1.15, C–O 1.17 | O–Zn 2.33, C–Zn 3.06 | 1.96 | 0.11 | yes |
| whole | whole | −840.9175 | −815.8831 | −0.277 | C–O 1.16, C–O 1.16 | C–F 2.75, O–F 2.98 | 2.52 | 0.06 | yes |

### CO

| Started | Ended | Energy (eV) | E_slab (eV) | Adsorption energy (eV) | Its bonds (Å) | Closest contacts (Å) | Height (Å) | Face's largest move (Å) | Counts |
| --- | --- | --- | --- | --- | --- | --- | --- | --- | --- |
| whole | whole | −832.4194 | −815.8831 | −0.497 | O–C 1.12 | C–Zn 2.24, O–F 3.17 | 1.42 | 0.13 | yes |
| whole | whole | −832.4192 | −815.8831 | −0.497 | O–C 1.12 | C–Zn 2.25, O–F 3.14 | 1.40 | 0.12 | yes |
| whole | whole | −832.4187 | −815.8831 | −0.496 | O–C 1.12 | C–Zn 2.25, O–F 3.28 | 1.45 | 0.10 | yes |
| whole | whole | −832.4181 | −815.8831 | −0.496 | O–C 1.12 | C–Zn 2.25, O–F 3.25 | 1.45 | 0.12 | yes |
| whole | whole | −832.1875 | −815.8831 | −0.265 | O–C 1.13 | O–Zn 2.53, C–F 2.93 | 1.47 | 0.12 | yes |
| whole | whole | −832.1860 | −815.8831 | −0.263 | O–C 1.13 | O–Zn 2.56, C–F 2.86 | 1.49 | 0.11 | yes |
| whole | whole | −832.0827 | −815.8831 | −0.160 | O–C 1.12 | C–F 3.09, O–F 3.12 | 2.60 | 0.05 | yes |

### NH₃

| Started | Ended | Energy (eV) | E_slab (eV) | Adsorption energy (eV) | Its bonds (Å) | Closest contacts (Å) | Height (Å) | Face's largest move (Å) | Counts |
| --- | --- | --- | --- | --- | --- | --- | --- | --- | --- |
| whole | whole | −838.0524 | −815.8831 | −1.392 | N–H 1.01, N–H 1.01, N–H 1.02 | H–F 2.02, N–Zn 2.05 | 0.85 | 0.22 | yes |
| whole | whole | −838.0522 | −815.8831 | −1.392 | N–H 1.01, N–H 1.02, N–H 1.02 | H–F 2.03, N–Zn 2.05 | 0.83 | 0.23 | yes |
| whole | whole | −838.0516 | −815.8831 | −1.392 | N–H 1.01, N–H 1.02, N–H 1.02 | H–F 2.04, N–Zn 2.05 | 0.86 | 0.21 | yes |
| whole | whole | −838.0513 | −815.8831 | −1.391 | N–H 1.01, N–H 1.02, N–H 1.02 | H–F 2.04, N–Zn 2.05 | 0.84 | 0.22 | yes |
| whole | whole | −838.0510 | −815.8831 | −1.391 | N–H 1.01, N–H 1.02, N–H 1.02 | H–F 2.04, N–Zn 2.05 | 0.83 | 0.22 | yes |
| whole | whole | −838.0495 | −815.8831 | −1.390 | N–H 1.01, N–H 1.01, N–H 1.02 | H–F 2.03, N–Zn 2.05 | 0.81 | 0.24 | yes |
| whole | whole | −836.7746 | −815.8831 | −0.115 | N–H 1.01, N–H 1.01, N–H 1.01 | H–F 2.70, N–F 3.06 | 2.78 | 0.09 | yes |

For the most strongly bound try, NH₃, E = −838.0524 − (−815.8831) − (−20.7768) = −1.392 eV. The whole search took 15 minutes on a machine with 60 CPU cores.

## Result

| Molecule | PET-MAD (eV) | Closest contacts (Å) |
| --- | --- | --- |
| NH₃ | −1.39 | H–F 2.02, N–Zn 2.05 |
| H₂O | −1.14 | H–F 1.89, O–Zn 2.04 |
| H₂O, split | −0.67 | H–F 0.97, O–Zn 1.91 |
| CO₂ | −0.55 | O–Zn 2.36, C–F 2.75 |
| CO | −0.50 | C–Zn 2.24, O–F 3.17 |

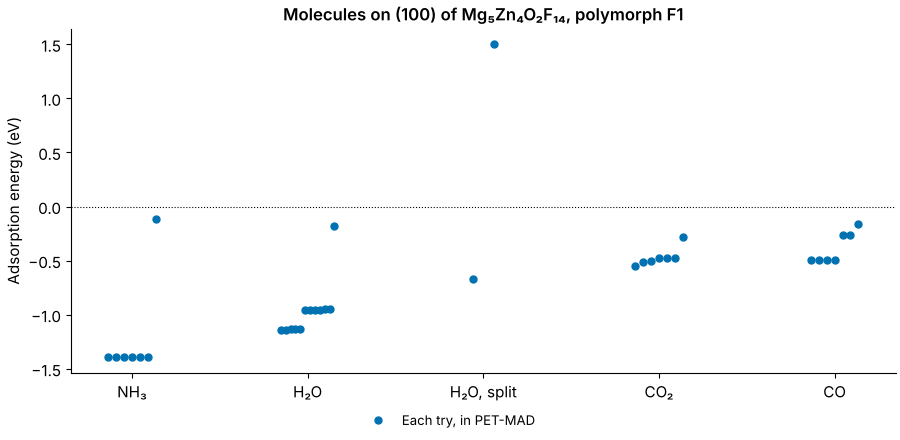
The adsorption energy at the end of each try that counts. Below zero the molecule is bound.

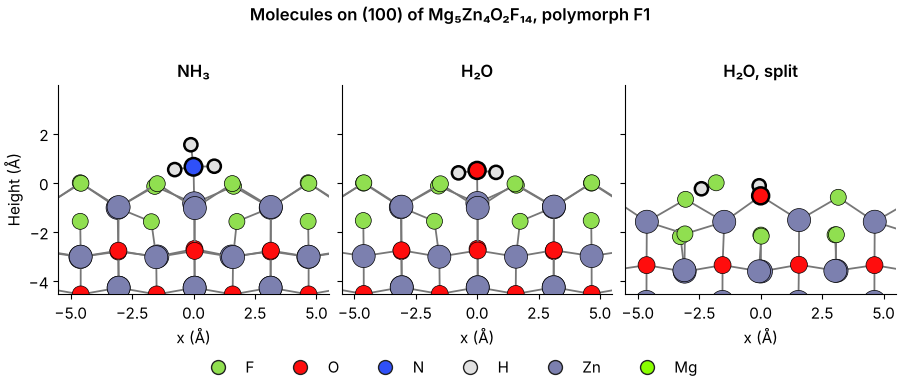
The geometries of the most strongly bound molecules in PET-MAD, seen along y, with a slice of the slab 7.2 Å deep. The molecule's atoms have heavy outlines and are drawn in front, and heights are from the face's outermost atom, which can lie outside the slice.

## Limits

These are static energies at 0 K for one molecule in each cell, with no zero-point energy or entropy. No barrier to splitting was calculated, and a search from random starts can miss the lowest site. Molecules with a spin, such as O₂, were left out, as PET-MAD has none. CO₂ was only started straight, and its lowest try stayed nearly so. Bent and bonded to the face, it might bind far more strongly. Under H₂O, split, an atom of the face moves 2.9 Å. No try has a value in DFT, so these have no error bar.

## Warnings and later runs

These are from the report's output for this calculation, and apply here too.

PET-MAD usually overbinds CO₂. On other faces, DFT bound it more weakly in 95% of 257 checks, by a median of 0.15 eV, or 28%.
